# Local structure and the atoms' vibrations: Ta3Al5Te12N2, polymorph S1

The nominal charges in Ta3Al5Te12N2 are Ta +5, Al +3, Te -2 and N -3.

The phonons here are calculated in the learned interatomic potential that was used for the structure search.

Total scattering and X-ray absorption fine structure see distances between atoms, blurred by vibration. Neighbours tend to move together, so the blur is less than their separate motions would give. For two atoms joined by the unit vector d, the mean square relative displacement is σ² = d·U₁·d + d·U₂·d − 2⟨(d·u₁)(d·u₂)⟩, where U is an atom's own mean square displacement and the last term is summed over all the phonons with their phases.

## Polymorph S1

The phonons are the learned potential's, from a supercell of 1452 atoms and a mesh of 10×8×6 wave vectors. Distances are those of its static structure, with no thermal expansion.

### Near contacts

Each row is a set of contacts that symmetry makes equal, in the first shell of its two elements. Two elements are listed if their shortest distance is within 1.25 times the larger of their nearest-neighbour distances. A shell ends at the widest gap in their distances that begins within 1.35 times the shortest. σ² is in Å². The last column is the share of the two atoms' separate motion at 300 K that their moving together removes.

| Pair | Length (Å) | In the primitive cell | σ² at 20 K | σ² at 100 K | σ² at 200 K | σ² at 300 K | σ² at 450 K | σ² at 600 K | Correlation |
| --- | --- | --- | --- | --- | --- | --- | --- | --- | --- |
| Al–N | 1.780 | 1 | 0.0022 | 0.0022 | 0.0023 | 0.0024 | 0.0027 | 0.0031 | 92% |
| Al–N | 1.781 | 1 | 0.0022 | 0.0022 | 0.0023 | 0.0024 | 0.0027 | 0.0031 | 92% |
| Al–N | 1.793 | 1 | 0.0023 | 0.0023 | 0.0024 | 0.0025 | 0.0029 | 0.0033 | 91% |
| Al–N | 1.793 | 1 | 0.0023 | 0.0023 | 0.0024 | 0.0025 | 0.0029 | 0.0033 | 93% |
| Al–N | 1.799 | 1 | 0.0023 | 0.0024 | 0.0024 | 0.0026 | 0.0029 | 0.0034 | 90% |
| Al–N | 1.806 | 1 | 0.0024 | 0.0024 | 0.0024 | 0.0026 | 0.0030 | 0.0035 | 87% |
| Ta–N | 1.996 | 1 | 0.0021 | 0.0022 | 0.0024 | 0.0028 | 0.0035 | 0.0043 | 83% |
| Ta–N | 1.997 | 1 | 0.0021 | 0.0022 | 0.0024 | 0.0027 | 0.0034 | 0.0042 | 83% |
| Ta–N | 2.000 | 1 | 0.0021 | 0.0021 | 0.0024 | 0.0027 | 0.0034 | 0.0041 | 83% |
| Ta–N | 2.011 | 1 | 0.0021 | 0.0022 | 0.0025 | 0.0029 | 0.0036 | 0.0044 | 83% |
| Ta–N | 2.116 | 1 | 0.0024 | 0.0025 | 0.0028 | 0.0032 | 0.0041 | 0.0051 | 86% |
| Ta–N | 2.134 | 1 | 0.0025 | 0.0026 | 0.0028 | 0.0033 | 0.0042 | 0.0052 | 82% |
| Ta–N | 2.236 | 1 | 0.0029 | 0.0032 | 0.0038 | 0.0048 | 0.0064 | 0.0081 | 68% |
| Ta–N | 2.240 | 1 | 0.0030 | 0.0033 | 0.0041 | 0.0051 | 0.0070 | 0.0089 | 65% |
| Al–Te | 2.536 | 1 | 0.0023 | 0.0024 | 0.0030 | 0.0038 | 0.0052 | 0.0067 | 86% |
| Al–Te | 2.545 | 1 | 0.0023 | 0.0025 | 0.0030 | 0.0039 | 0.0053 | 0.0069 | 84% |
| Al–Te | 2.560 | 1 | 0.0023 | 0.0024 | 0.0030 | 0.0038 | 0.0053 | 0.0068 | 81% |
| Al–Te | 2.568 | 1 | 0.0023 | 0.0024 | 0.0030 | 0.0038 | 0.0053 | 0.0068 | 82% |
| Al–Te | 2.573 | 1 | 0.0024 | 0.0025 | 0.0030 | 0.0039 | 0.0054 | 0.0069 | 82% |
| Al–Te | 2.576 | 1 | 0.0024 | 0.0025 | 0.0032 | 0.0041 | 0.0057 | 0.0073 | 89% |
| Al–Te | 2.581 | 1 | 0.0024 | 0.0026 | 0.0032 | 0.0042 | 0.0058 | 0.0075 | 84% |
| Al–Te | 2.590 | 1 | 0.0025 | 0.0026 | 0.0032 | 0.0042 | 0.0058 | 0.0075 | 81% |
| Al–Te | 2.597 | 1 | 0.0024 | 0.0026 | 0.0033 | 0.0044 | 0.0061 | 0.0078 | 84% |
| Al–Te | 2.598 | 1 | 0.0025 | 0.0026 | 0.0033 | 0.0043 | 0.0060 | 0.0078 | 81% |
| Al–Te | 2.602 | 1 | 0.0025 | 0.0027 | 0.0034 | 0.0044 | 0.0061 | 0.0079 | 80% |
| Al–Te | 2.609 | 1 | 0.0025 | 0.0027 | 0.0034 | 0.0045 | 0.0063 | 0.0081 | 90% |
| Al–Te | 2.609 | 1 | 0.0025 | 0.0027 | 0.0035 | 0.0046 | 0.0064 | 0.0083 | 78% |
| Al–Te | 2.610 | 1 | 0.0025 | 0.0027 | 0.0034 | 0.0045 | 0.0062 | 0.0081 | 85% |
| Al–Te | 2.611 | 1 | 0.0025 | 0.0026 | 0.0034 | 0.0044 | 0.0061 | 0.0079 | 81% |
| Al–Te | 2.613 | 1 | 0.0025 | 0.0027 | 0.0034 | 0.0045 | 0.0062 | 0.0081 | 82% |
| Al–Te | 2.615 | 1 | 0.0026 | 0.0027 | 0.0035 | 0.0047 | 0.0065 | 0.0085 | 80% |
| Al–Te | 2.616 | 1 | 0.0026 | 0.0028 | 0.0035 | 0.0046 | 0.0064 | 0.0084 | 88% |
| Al–Te | 2.617 | 1 | 0.0025 | 0.0027 | 0.0035 | 0.0045 | 0.0063 | 0.0082 | 83% |
| Al–Te | 2.617 | 1 | 0.0026 | 0.0028 | 0.0036 | 0.0047 | 0.0066 | 0.0085 | 85% |
| Al–Te | 2.625 | 1 | 0.0025 | 0.0028 | 0.0036 | 0.0048 | 0.0067 | 0.0086 | 85% |
| Al–Te | 2.625 | 1 | 0.0025 | 0.0027 | 0.0035 | 0.0046 | 0.0065 | 0.0084 | 86% |
| Al–Te | 2.626 | 1 | 0.0025 | 0.0027 | 0.0035 | 0.0046 | 0.0064 | 0.0083 | 82% |
| Al–Te | 2.630 | 1 | 0.0027 | 0.0028 | 0.0036 | 0.0048 | 0.0067 | 0.0087 | 80% |
| Al–Te | 2.638 | 1 | 0.0026 | 0.0028 | 0.0037 | 0.0048 | 0.0068 | 0.0088 | 84% |
| Al–Te | 2.655 | 1 | 0.0027 | 0.0029 | 0.0039 | 0.0052 | 0.0073 | 0.0095 | 80% |
| Al–Te | 2.659 | 1 | 0.0027 | 0.0030 | 0.0039 | 0.0052 | 0.0073 | 0.0095 | 80% |
| Al–Te | 2.663 | 1 | 0.0028 | 0.0031 | 0.0041 | 0.0055 | 0.0077 | 0.0101 | 84% |
| Al–Te | 2.664 | 1 | 0.0027 | 0.0030 | 0.0040 | 0.0053 | 0.0075 | 0.0098 | 78% |
| Al–Te | 2.676 | 1 | 0.0029 | 0.0032 | 0.0044 | 0.0059 | 0.0083 | 0.0108 | 86% |
| Al–Te | 2.680 | 1 | 0.0028 | 0.0031 | 0.0042 | 0.0056 | 0.0079 | 0.0103 | 79% |
| Al–Te | 2.699 | 1 | 0.0029 | 0.0033 | 0.0045 | 0.0060 | 0.0085 | 0.0111 | 75% |
| Al–Te | 2.748 | 1 | 0.0033 | 0.0038 | 0.0054 | 0.0074 | 0.0107 | 0.0140 | 82% |
| Al–Te | 2.799 | 1 | 0.0038 | 0.0045 | 0.0068 | 0.0095 | 0.0138 | 0.0182 | 75% |
| Te–Te | 2.767 | 1 | 0.0015 | 0.0018 | 0.0027 | 0.0038 | 0.0055 | 0.0072 | 90% |
| Te–Te | 2.775 | 1 | 0.0015 | 0.0018 | 0.0027 | 0.0038 | 0.0055 | 0.0072 | 91% |
| Te–Te | 2.789 | 1 | 0.0016 | 0.0021 | 0.0034 | 0.0048 | 0.0070 | 0.0093 | 82% |
| Te–Te | 2.894 | 1 | 0.0021 | 0.0031 | 0.0053 | 0.0077 | 0.0114 | 0.0151 | 79% |
| Ta–Te | 2.683 | 1 | 0.0011 | 0.0013 | 0.0020 | 0.0027 | 0.0040 | 0.0052 | 84% |
| Ta–Te | 2.713 | 1 | 0.0014 | 0.0019 | 0.0031 | 0.0045 | 0.0066 | 0.0087 | 84% |
| Ta–Te | 2.725 | 1 | 0.0012 | 0.0014 | 0.0022 | 0.0031 | 0.0044 | 0.0058 | 86% |
| Ta–Te | 2.730 | 1 | 0.0013 | 0.0016 | 0.0024 | 0.0034 | 0.0050 | 0.0066 | 84% |
| Ta–Te | 2.748 | 1 | 0.0013 | 0.0015 | 0.0024 | 0.0033 | 0.0049 | 0.0064 | 85% |
| Ta–Te | 2.759 | 1 | 0.0013 | 0.0016 | 0.0025 | 0.0035 | 0.0051 | 0.0067 | 84% |
| Ta–Te | 2.769 | 1 | 0.0014 | 0.0019 | 0.0031 | 0.0044 | 0.0064 | 0.0085 | 80% |
| Ta–Te | 2.775 | 1 | 0.0014 | 0.0017 | 0.0026 | 0.0037 | 0.0055 | 0.0072 | 85% |
| Ta–Te | 2.794 | 1 | 0.0014 | 0.0018 | 0.0028 | 0.0040 | 0.0059 | 0.0078 | 83% |
| Ta–Te | 2.801 | 1 | 0.0015 | 0.0021 | 0.0035 | 0.0051 | 0.0074 | 0.0098 | 70% |
| Ta–Te | 2.806 | 1 | 0.0014 | 0.0018 | 0.0029 | 0.0042 | 0.0061 | 0.0081 | 80% |
| Ta–Te | 2.827 | 1 | 0.0013 | 0.0016 | 0.0025 | 0.0035 | 0.0052 | 0.0068 | 77% |
| Ta–Te | 2.846 | 1 | 0.0013 | 0.0017 | 0.0026 | 0.0037 | 0.0054 | 0.0071 | 80% |
| Ta–Te | 2.860 | 1 | 0.0014 | 0.0017 | 0.0028 | 0.0040 | 0.0058 | 0.0076 | 75% |
| Ta–Te | 2.876 | 1 | 0.0017 | 0.0025 | 0.0042 | 0.0061 | 0.0090 | 0.0119 | 72% |
| Ta–Te | 2.888 | 1 | 0.0015 | 0.0020 | 0.0033 | 0.0048 | 0.0070 | 0.0093 | 70% |
| Ta–Te | 2.891 | 1 | 0.0015 | 0.0020 | 0.0033 | 0.0048 | 0.0070 | 0.0093 | 76% |
| Ta–Te | 2.898 | 1 | 0.0016 | 0.0021 | 0.0036 | 0.0051 | 0.0075 | 0.0099 | 75% |
| Ta–Te | 2.906 | 1 | 0.0016 | 0.0022 | 0.0037 | 0.0053 | 0.0078 | 0.0103 | 74% |
| Ta–Te | 2.915 | 1 | 0.0016 | 0.0022 | 0.0036 | 0.0051 | 0.0076 | 0.0100 | 71% |
| Ta–Te | 2.917 | 1 | 0.0017 | 0.0025 | 0.0043 | 0.0062 | 0.0091 | 0.0120 | 73% |
| Ta–Te | 2.930 | 1 | 0.0016 | 0.0023 | 0.0040 | 0.0057 | 0.0084 | 0.0112 | 71% |
| Ta–Te | 2.933 | 1 | 0.0018 | 0.0026 | 0.0045 | 0.0065 | 0.0096 | 0.0128 | 68% |
| Ta–Te | 2.963 | 1 | 0.0018 | 0.0027 | 0.0047 | 0.0069 | 0.0102 | 0.0135 | 71% |
| Ta–Te | 3.005 | 1 | 0.0017 | 0.0027 | 0.0046 | 0.0067 | 0.0100 | 0.0132 | 60% |
| Ta–Te | 3.056 | 1 | 0.0018 | 0.0028 | 0.0049 | 0.0071 | 0.0105 | 0.0140 | 62% |
| Ta–Te | 3.081 | 1 | 0.0020 | 0.0032 | 0.0056 | 0.0082 | 0.0121 | 0.0161 | 60% |
| Ta–Te | 3.099 | 1 | 0.0021 | 0.0037 | 0.0066 | 0.0096 | 0.0143 | 0.0190 | 49% |

Where a shell is narrow, a measurement sees its thermal σ² and the static variance of its lengths added together. By kind, and split at any gap of over 0.2 Å, these are:

| Pair | Contacts in the primitive cell | Mean length (Å) | Static variance (Å²) | Thermal σ² at 20 K (Å²) | At 300 K | Range of lengths (Å) | Range of σ² at 300 K |
| --- | --- | --- | --- | --- | --- | --- | --- |
| Al–N | 6 | 1.792 | 0.0001 | 0.0023 | 0.0025 | 1.780 to 1.806 | 0.0024 to 0.0026 |
| Ta–N | 8 | 2.091 | 0.0098 | 0.0024 | 0.0034 | 1.996 to 2.240 | 0.0027 to 0.0051 |
| Al–Te | 34 | 2.624 | 0.0028 | 0.0026 | 0.0048 | 2.536 to 2.799 | 0.0038 to 0.0095 |
| Te–Te | 4 | 2.806 | 0.0026 | 0.0017 | 0.0050 | 2.767 to 2.894 | 0.0038 to 0.0077 |
| Ta–Te | 28 | 2.864 | 0.0120 | 0.0015 | 0.0050 | 2.683 to 3.099 | 0.0027 to 0.0096 |

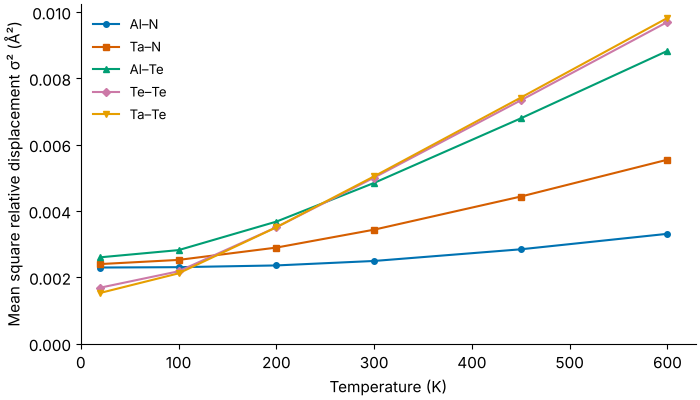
The mean σ² of each kind of near contact in S1. A stiff bond has a small value that rises slowly.

### Pair distribution

Every pair within 13.5 Å adds a Gaussian of variance σ² at its distance. With ρᵢⱼ(r) the pairs of two elements per Å and per atom, each counted from both of its atoms, ρ the atoms per Å³ and w an element's weight, G(r) = Σ wᵢ·wⱼ·ρᵢⱼ(r)/(⟨w⟩²·r) − 4πr·ρ. Here ρ = 1/29.127. For X-rays w is taken as the atomic number, and for neutrons it is the natural element's scattering length in pymatgen's table. At 300 K, in 1/Å²:

| r (Å) | X-rays | neutrons |
| --- | --- | --- |
| 1.20 | −0.52 | −0.52 |
| 1.30 | −0.56 | −0.56 |
| 1.40 | −0.60 | −0.60 |
| 1.50 | −0.65 | −0.65 |
| 1.60 | −0.69 | −0.69 |
| 1.70 | −0.72 | −0.50 |
| 1.80 | −0.72 | 0.38 |
| 1.90 | −0.78 | −0.47 |
| 2.00 | −0.65 | 0.54 |
| 2.10 | −0.78 | −0.08 |
| 2.20 | −0.85 | −0.31 |
| 2.30 | −0.95 | −0.69 |
| 2.40 | −1.01 | −0.98 |
| 2.50 | −0.68 | −0.45 |
| 2.60 | 0.22 | 0.76 |
| 2.70 | 1.50 | 0.97 |
| 2.80 | 2.67 | 1.16 |
| 2.90 | 2.71 | 0.96 |
| 3.00 | 1.27 | 0.08 |
| 3.10 | 0.33 | −0.44 |
| 3.20 | −0.51 | −0.80 |
| 3.30 | −0.89 | −0.85 |
| 3.40 | −0.95 | −0.53 |
| 3.50 | −0.81 | −0.29 |
| 3.60 | −0.57 | 0.03 |
| 3.70 | −0.03 | 0.87 |
| 3.80 | 0.71 | 1.86 |
| 3.90 | 1.33 | 2.07 |
| 4.00 | 1.55 | 1.44 |
| 4.10 | 0.63 | 0.46 |
| 4.20 | 0.30 | 0.12 |
| 4.30 | 0.23 | 0.06 |
| 4.40 | 0.11 | 0.03 |
| 4.50 | 0.10 | −0.04 |
| 4.60 | 0.22 | −0.03 |
| 4.70 | 0.05 | −0.12 |
| 4.80 | −0.29 | −0.25 |
| 4.90 | −0.30 | −0.12 |
| 5.00 | −0.16 | −0.10 |
| 5.10 | 0.08 | −0.26 |
| 5.20 | 0.16 | −0.42 |
| 5.30 | 0.22 | −0.44 |
| 5.40 | 0.46 | −0.25 |
| 5.50 | 0.27 | −0.28 |
| 5.60 | −0.18 | −0.53 |
| 5.70 | −0.38 | −0.77 |
| 5.80 | −0.23 | −0.81 |
| 5.90 | −0.23 | −0.79 |
| 6.00 | −0.44 | −0.76 |
| 6.10 | −0.56 | −0.56 |
| 6.20 | −0.66 | −0.32 |
| 6.30 | −0.75 | −0.25 |
| 6.40 | −0.67 | −0.22 |
| 6.50 | −0.21 | 0.03 |
| 6.60 | 0.46 | 0.40 |
| 6.70 | 0.72 | 0.58 |
| 6.80 | 0.52 | 0.55 |
| 6.90 | 0.35 | 0.48 |
| 7.00 | 0.28 | 0.36 |
| 7.10 | 0.05 | 0.06 |
| 7.20 | −0.12 | −0.21 |
| 7.30 | −0.01 | −0.25 |
| 7.40 | 0.05 | −0.24 |
| 7.50 | −0.04 | −0.30 |
| 7.60 | −0.03 | −0.28 |
| 7.70 | 0.35 | 0.03 |
| 7.80 | 0.86 | 0.45 |
| 7.90 | 0.71 | 0.42 |
| 8.00 | 0.10 | 0.12 |

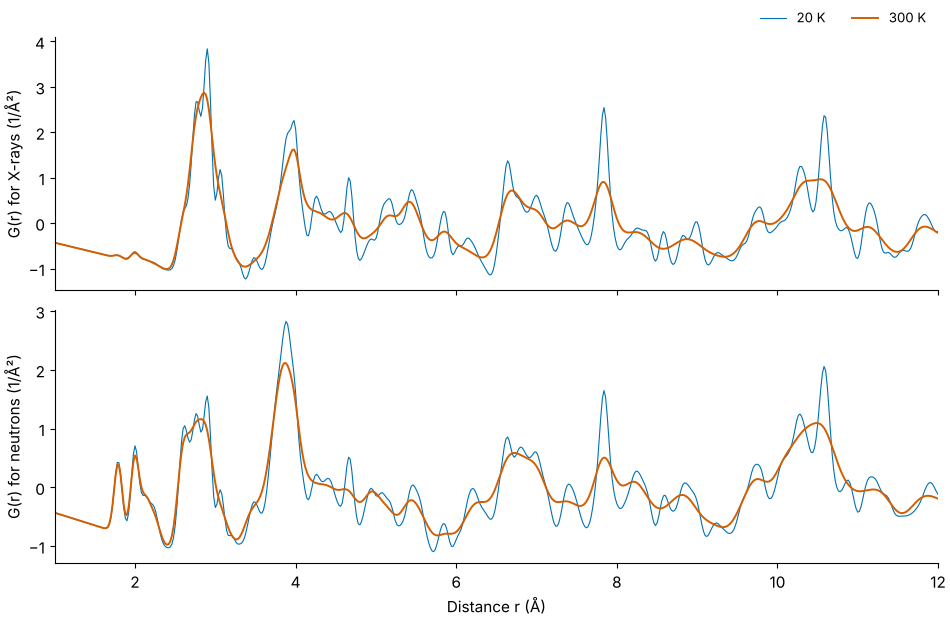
The reduced pair distribution function of S1 at 20 and 300 K, weighted for X-rays and for neutrons. The peaks' widths come from harmonic vibration alone, with no instrument's blur.

### Kinetic energies and isotopes

An atom's kinetic energy K is half of its share of every mode's energy, and its mean force constant is its mass times its mean square angular frequency. K exceeds the classical 3kT/2 by an amount that, when hot, goes as the force constant over the mass, so among one element's sites the stiffest draws the heavy isotopes most. Modes too soft to count elsewhere are given their classical energy here. For a nominal isotope one unit heavier than the element's mean mass m, whether or not it has one, ln β = (K/kT − 3/2)/(m + 1), to first order in the mass. For the first site below at 300 K that is (58.396/25.852 − 1.5)/(14.01 + 1) = 50.57×10⁻³. Between two phases at equilibrium the difference of their 1000 ln β is the vibrational part of the fractionation, per thousand. In the heaviest elements the nucleus's size matters more.

| Element | Atoms | Nearest neighbour (Å) | K at 20 K (meV) | K at 300 K | K at 600 K | Force constant (N/m) | 1000 ln β at 300 K | At 600 K |
| --- | --- | --- | --- | --- | --- | --- | --- | --- |
| N | 1 | 1.996 | 48.177 | 58.396 | 88.337 | 248 | 50.57 | 13.89 |
| N | 1 | 1.780 | 51.939 | 63.654 | 92.056 | 344 | 64.12 | 18.69 |
| N | 1 | 1.997 | 49.143 | 58.795 | 88.538 | 253 | 51.59 | 14.15 |
| N | 1 | 1.781 | 51.886 | 63.573 | 91.988 | 342 | 63.91 | 18.60 |
| Al | 1 | 2.536 | 27.126 | 45.406 | 80.970 | 148 | 9.16 | 2.36 |
| Al | 1 | 2.568 | 27.918 | 45.760 | 81.157 | 156 | 9.65 | 2.49 |
| Al | 1 | 1.799 | 29.285 | 47.489 | 82.243 | 207 | 12.04 | 3.24 |
| Al | 1 | 1.793 | 30.743 | 48.025 | 82.524 | 219 | 12.78 | 3.43 |
| Al | 1 | 1.793 | 31.204 | 48.255 | 82.646 | 224 | 13.10 | 3.52 |
| Al | 1 | 2.545 | 27.591 | 45.622 | 81.083 | 152 | 9.46 | 2.44 |
| Al | 1 | 2.590 | 26.196 | 44.934 | 80.719 | 137 | 8.51 | 2.19 |
| Al | 1 | 1.806 | 29.371 | 47.350 | 82.148 | 202 | 11.85 | 3.17 |
| Al | 1 | 1.780 | 30.421 | 47.874 | 82.456 | 216 | 12.57 | 3.39 |
| Al | 1 | 1.781 | 30.114 | 47.745 | 82.388 | 213 | 12.40 | 3.34 |
| Te | 1 | 2.609 | 9.369 | 39.788 | 78.068 | 104 | 0.30 | 0.08 |
| Te | 1 | 2.573 | 10.226 | 39.968 | 78.160 | 123 | 0.36 | 0.09 |
| Te | 1 | 2.769 | 8.579 | 39.526 | 77.932 | 76 | 0.22 | 0.06 |
| Te | 1 | 2.602 | 9.871 | 39.898 | 78.123 | 115 | 0.34 | 0.09 |
| Te | 1 | 2.610 | 11.477 | 40.079 | 78.213 | 133 | 0.39 | 0.10 |
| Te | 1 | 2.801 | 11.065 | 39.935 | 78.138 | 118 | 0.35 | 0.09 |
| Te | 1 | 2.609 | 10.276 | 39.996 | 78.174 | 126 | 0.37 | 0.09 |
| Te | 1 | 2.659 | 9.680 | 39.841 | 78.093 | 109 | 0.32 | 0.08 |
| Te | 1 | 2.630 | 11.116 | 40.004 | 78.175 | 126 | 0.37 | 0.09 |
| Te | 1 | 2.725 | 11.770 | 40.150 | 78.248 | 140 | 0.41 | 0.10 |
| Te | 1 | 2.638 | 9.526 | 39.827 | 78.087 | 108 | 0.32 | 0.08 |
| Te | 1 | 2.616 | 10.190 | 39.987 | 78.170 | 125 | 0.36 | 0.09 |
| Te | 1 | 2.560 | 10.207 | 39.966 | 78.159 | 123 | 0.36 | 0.09 |
| Te | 1 | 2.568 | 10.381 | 39.989 | 78.171 | 125 | 0.36 | 0.09 |
| Te | 1 | 2.713 | 8.978 | 39.681 | 78.011 | 92 | 0.27 | 0.07 |
| Te | 1 | 2.536 | 8.967 | 39.837 | 78.096 | 110 | 0.32 | 0.08 |
| Te | 1 | 2.576 | 11.340 | 40.139 | 78.244 | 140 | 0.41 | 0.10 |
| Te | 1 | 2.683 | 12.246 | 40.290 | 78.319 | 155 | 0.45 | 0.11 |
| Te | 1 | 2.611 | 9.922 | 39.888 | 78.118 | 114 | 0.33 | 0.08 |
| Te | 1 | 2.625 | 8.743 | 39.685 | 78.015 | 93 | 0.27 | 0.07 |
| Te | 1 | 2.581 | 10.963 | 40.042 | 78.195 | 130 | 0.38 | 0.10 |
| Te | 1 | 2.789 | 10.839 | 39.901 | 78.121 | 115 | 0.34 | 0.08 |
| Te | 1 | 2.625 | 8.391 | 39.645 | 77.995 | 89 | 0.26 | 0.07 |
| Te | 1 | 2.626 | 9.865 | 39.887 | 78.118 | 114 | 0.33 | 0.08 |
| Ta | 1 | 2.236 | 12.389 | 40.328 | 78.340 | 226 | 0.33 | 0.08 |
| Ta | 1 | 1.996 | 12.885 | 40.500 | 78.434 | 254 | 0.37 | 0.09 |
| Ta | 1 | 2.011 | 12.842 | 40.476 | 78.420 | 250 | 0.36 | 0.09 |
| Ta | 1 | 2.116 | 13.593 | 40.767 | 78.574 | 295 | 0.42 | 0.11 |
| Ta | 1 | 2.000 | 13.193 | 40.576 | 78.473 | 265 | 0.38 | 0.10 |
| Ta | 1 | 1.997 | 12.982 | 40.543 | 78.456 | 260 | 0.38 | 0.10 |

## Limits

The motion is harmonic, so the peaks are symmetric. These values have no error bar of their own. No separate long-range electric term is added to the phonons, so the splitting of longitudinal from transverse optical modes is missing at Γ and rough near it.
